# Infrared spectrum and reflectivity: Mg2SbP3O12, polymorph F1

The nominal charges in Mg2SbP3O12 are Mg +2, Sb +5, P +5 and O -2.

The state of this polymorph that was run is F2-1.

## The lines

A vibration absorbs infrared light if it moves charge. Its dipole p is the sum over the atoms of the Born charge times the mass-weighted eigenvector over the root of the mass. The modes are from r²SCAN+rVV10 and the Born charges from r²SCAN, both in our DFT code. A line's strength, averaged over directions, is 974.88 |p|² in km/mol of cells, with p in e/√amu. For the strongest, at 803 cm⁻¹ (Au), that is 974.88 × 4.21993 = 4113.9 km/mol, or 2057.0 for each of the cell's 2 formula units.

| cm⁻¹ | µm | Symmetry | Strength (km/mol per formula unit) | Share of all (%) | Share along x, y, z (%) | Kinetic energy and motion |
| --- | --- | --- | --- | --- | --- | --- |
| 146.4 | 68.3 | Au | 8.16 | 0.1 | 75 24 0 | Mg 52%, Sb 18%, O 18% |
| 156.4 | 64.0 | Au | 22.9 | 0.2 | 42 3 55 | O 49%, Mg 29% |
| 166.2 | 60.2 | Au | 103 | 0.8 | 1 17 82 | O 56%, P 21%, Mg 20%; shifts PO₄ groups |
| 172.1 | 58.1 | Au | 53.7 | 0.4 | 7 1 92 | O 53%, Mg 23%, P 17% |
| 174.9 | 57.2 | Au | 13.8 | 0.1 | 10 6 83 | O 67%, Mg 17% |
| 184.6 | 54.2 | Au | 89.1 | 0.7 | 2 71 27 | O 67%, Sb 16% |
| 185.4 | 53.9 | Au | 30.3 | 0.2 | 17 4 79 | O 51%, Sb 22%, Mg 18% |
| 195.9 | 51.0 | Au | 103 | 0.8 | 1 65 33 | Mg 41%, O 40% |
| 206.5 | 48.4 | Au | 19.0 | 0.1 | 11 81 8 | O 54%, Mg 28%, P 17% |
| 217.3 | 46.0 | Au | 46.1 | 0.4 | 1 65 33 | O 42%, Mg 37% |
| 231.0 | 43.3 | Au | 191 | 1.5 | 0 69 30 | O 72%, Mg 19% |
| 240.9 | 41.5 | Au | 22.7 | 0.2 | 3 54 43 | O 77%; turns PO₄ groups |
| 244.3 | 40.9 | Au | 157 | 1.2 | 0 48 52 | O 44%, Mg 42% |
| 257.3 | 38.9 | Au | 29.3 | 0.2 | 0 90 10 | O 59%, Mg 25% |
| 269.5 | 37.1 | Au | 15.0 | 0.1 | 0 65 35 | O 84%; turns PO₄ groups |
| 283.1 | 35.3 | Au | 18.8 | 0.1 | 32 36 32 | O 45%, Mg 42% |
| 293.7 | 34.1 | Au | 19.5 | 0.2 | 45 51 3 | O 62%, P 19%, Mg 16%; shifts PO₄ groups |
| 299.9 | 33.3 | Au | 552 | 4.3 | 0 13 87 | O 56%, Mg 33%; stretches Mg–O |
| 311.9 | 32.1 | Au | 364 | 2.8 | 1 10 89 | O 63%, Mg 25%; stretches Mg–O |
| 318.3 | 31.4 | Au | 99.6 | 0.8 | 48 37 15 | O 68% |
| 331.1 | 30.2 | Au | 50.7 | 0.4 | 45 1 53 | O 63%, Mg 24% |
| 339.8 | 29.4 | Au | 223 | 1.7 | 84 14 2 | O 63%, Mg 26% |
| 349.9 | 28.6 | Au | 152 | 1.2 | 95 1 4 | O 49%, Mg 47% |
| 374.3 | 26.7 | Au | 20.0 | 0.2 | 12 34 54 | O 71%, Mg 18% |
| 398.2 | 25.1 | Au | 123 | 1.0 | 41 21 38 | O 58%, Mg 36%; stretches Mg–O |
| 419.1 | 23.9 | Au | 198 | 1.5 | 22 78 0 | O 71%, Mg 26%; stretches Mg–O |
| 444.0 | 22.5 | Au | 177 | 1.4 | 7 76 17 | O 46%, Mg 43%; stretches Mg–O |
| 458.4 | 21.8 | Au | 111 | 0.9 | 19 31 50 | O 78%; bends PO₄ groups |
| 461.1 | 21.7 | Au | 24.7 | 0.2 | 11 87 2 | O 81%; bends PO₄ groups |
| 466.2 | 21.5 | Au | 72.4 | 0.6 | 48 33 19 | O 85%; bends PO₄ groups |
| 494.2 | 20.2 | Au | 430 | 3.4 | 99 0 0 | O 70%, Mg 26%; bends PO₄ groups |
| 518.2 | 19.3 | Au | 124 | 1.0 | 73 1 25 | O 80%; bends PO₄ groups |
| 529.0 | 18.9 | Au | 154 | 1.2 | 68 10 22 | O 60%, Mg 21%, P 17%; bends PO₄ groups |
| 529.7 | 18.9 | Au | 178 | 1.4 | 97 3 0 | O 70%, P 26%; bends PO₄ groups |
| 537.1 | 18.6 | Au | 17.7 | 0.1 | 99 1 0 | O 71%, P 23%; bends PO₄ groups |
| 548.1 | 18.2 | Au | 85.7 | 0.7 | 86 9 5 | O 73%, P 19%; bends PO₄ groups |
| 568.8 | 17.6 | Au | 11.4 | 0.1 | 78 17 5 | O 68%, P 27%; bends PO₄ groups |
| 582.0 | 17.2 | Au | 43.5 | 0.3 | 76 0 24 | O 62%, P 31%; bends PO₄ groups |
| 587.2 | 17.0 | Au | 33.4 | 0.3 | 4 17 79 | O 60%, P 31%; bends PO₄ groups |
| 652.2 | 15.3 | Au | 476 | 3.7 | 3 84 13 | O 70%, P 22%; bends PO₄ groups |
| 660.5 | 15.1 | Au | 50.8 | 0.4 | 14 47 39 | O 66%, P 26%; bends PO₄ groups |
| 675.2 | 14.8 | Au | 47.5 | 0.4 | 1 87 12 | O 69%, P 22%; bends PO₄ groups |
| 803.1 | 12.5 | Au | 2057 | 16.0 | 0 14 86 | O 69%, P 31%; stretches P–O out of phase |
| 845.8 | 11.8 | Au | 367 | 2.9 | 74 5 21 | O 74%, P 25%; stretches P–O out of phase |
| 887.9 | 11.3 | Au | 771 | 6.0 | 91 2 7 | O 85%; stretches P–O |
| 931.9 | 10.7 | Au | 195 | 1.5 | 14 24 62 | O 81%, P 17%; stretches P–O |
| 971.9 | 10.3 | Au | 1149 | 9.0 | 53 41 6 | O 84%, P 15%; stretches P–O |
| 1024.0 | 9.8 | Au | 8.43 | 0.1 | 3 51 47 | O 73%, P 27%; stretches P–O out of phase |
| 1070.8 | 9.3 | Au | 796 | 6.2 | 1 10 90 | O 72%, P 28%; stretches P–O |
| 1092.7 | 9.2 | Au | 510 | 4.0 | 57 42 1 | O 74%, P 26%; stretches P–O |
| 1130.1 | 8.8 | Au | 508 | 4.0 | 74 23 3 | O 76%, P 24%; stretches P–O |
| 1234.6 | 8.1 | Au | 1297 | 10.1 | 34 55 12 | O 60%, P 40%; stretches P–O out of phase |
| 1244.7 | 8.0 | Au | 88.8 | 0.7 | 16 31 53 | O 59%, P 41%; stretches P–O out of phase |
| 1277.9 | 7.8 | Au | 308 | 2.4 | 13 77 9 | O 56%, P 44%; stretches P–O out of phase |

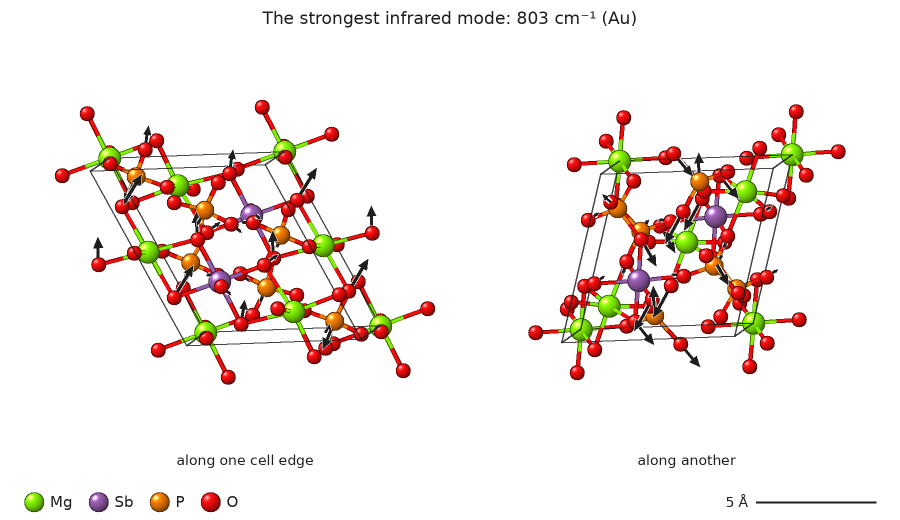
The strongest infrared mode of polymorph F1 of Mg2SbP3O12, at 803 cm⁻¹ (Au). Its kinetic energy and motion: O 69%, P 31%; stretches P–O out of phase. The arrows give the atoms' displacements, much enlarged and seen along two edges of the cell. Those under 15% of the largest are left out.

## The spectrum

A line's oscillator tensor is S(αβ) = 4π(e²/4πε₀) p(α) p(β)/V, with e²/4πε₀ = 14.400 eV Å and V = 396.34 Å³, times 521.47² to put it in cm⁻². With ε∞, from the permittivity's run, in the last row:

| cm⁻¹ | S xx | yy | zz | yz | xz | xy |
| --- | --- | --- | --- | --- | --- | --- |
| 146.4 | 1564 | 508 | 8 | 62 | 109 | 891 |
| 156.4 | 2446 | 160 | 3214 | 716 | 2804 | 625 |
| 166.2 | 253 | 4512 | 21396 | 9826 | 2326 | 1068 |
| 172.1 | 946 | 92 | 12626 | -1080 | -3457 | 296 |
| 174.9 | 363 | 223 | 2939 | -810 | -1033 | 285 |
| 184.6 | 391 | 16120 | 6174 | 9976 | 1554 | 2511 |
| 185.4 | 1276 | 316 | 6132 | -1393 | -2797 | 635 |
| 195.9 | 337 | 17146 | 8807 | -12289 | -1724 | 2405 |
| 206.5 | 516 | 3952 | 382 | -1229 | -444 | 1428 |
| 217.3 | 175 | 7643 | 3932 | -5483 | 828 | -1155 |
| 231.0 | 33 | 33717 | 14783 | 22326 | -704 | -1063 |
| 240.9 | 177 | 3124 | 2472 | -2779 | 662 | -744 |
| 244.3 | 3 | 19277 | 20669 | -19961 | -255 | 247 |
| 257.3 | 29 | 6719 | 717 | 2195 | -143 | -438 |
| 269.5 | 1 | 2492 | 1333 | -1822 | 31 | -43 |
| 283.1 | 1510 | 1743 | 1534 | 1635 | 1522 | 1622 |
| 293.7 | 2264 | 2544 | 172 | -661 | 623 | -2400 |
| 299.9 | 313 | 18033 | 122366 | 46975 | -6193 | -2377 |
| 311.9 | 791 | 9325 | 82708 | 27771 | -8091 | -2717 |
| 318.3 | 12291 | 9307 | 3770 | 5923 | 6807 | 10695 |
| 331.1 | 5867 | 165 | 6888 | -1066 | -6357 | 984 |
| 339.8 | 47565 | 8125 | 1094 | 2981 | 7213 | 19659 |
| 349.9 | 36712 | 333 | 1700 | -753 | -7900 | 3498 |
| 374.3 | 614 | 1756 | 2735 | -2192 | -1296 | 1038 |
| 398.2 | 12808 | 6713 | 11713 | -8868 | 12249 | -9273 |
| 419.1 | 11157 | 39063 | 156 | -2466 | 1318 | -20877 |
| 444.0 | 3026 | 34408 | 7679 | -16255 | -4821 | 10204 |
| 458.4 | 5419 | 8697 | 14196 | -11111 | 8771 | -6865 |
| 461.1 | 660 | 5479 | 140 | 877 | 304 | 1901 |
| 466.2 | 8884 | 6069 | 3492 | 4604 | -5570 | -7343 |
| 494.2 | 108776 | 332 | 457 | -390 | 7048 | -6012 |
| 518.2 | 23221 | 380 | 8050 | 1749 | 13672 | 2970 |
| 529.0 | 26750 | 3960 | 8490 | 5798 | -15070 | -10292 |
| 529.7 | 43736 | 1476 | 48 | 267 | 1456 | 8035 |
| 537.1 | 4470 | 33 | 3 | -10 | 112 | -386 |
| 548.1 | 18733 | 1978 | 1128 | 1494 | -4598 | -6087 |
| 568.8 | 2271 | 483 | 146 | 265 | 575 | 1047 |
| 582.0 | 8370 | 1 | 2702 | -55 | 4755 | -97 |
| 587.2 | 337 | 1461 | 6711 | 3132 | -1504 | -702 |
| 652.2 | 3687 | 102017 | 15551 | -39831 | -7572 | 19394 |
| 660.5 | 1787 | 6077 | 5087 | -5560 | -3016 | 3296 |
| 675.2 | 143 | 10521 | 1436 | -3887 | -453 | 1227 |
| 803.1 | 982 | 73090 | 449843 | 181326 | 21013 | 8470 |
| 845.8 | 69015 | 5084 | 19385 | 9927 | -36577 | -18731 |
| 887.9 | 179294 | 3848 | 13261 | -7143 | 48761 | -26265 |
| 931.9 | 6965 | 12088 | 30498 | 19200 | -14575 | -9176 |
| 971.9 | 154398 | 121212 | 17007 | -45403 | -51242 | 136802 |
| 1024.0 | 55 | 1092 | 1001 | 1046 | 235 | 245 |
| 1070.8 | 1173 | 19833 | 181794 | 60045 | -14601 | -4823 |
| 1092.7 | 73655 | 54470 | 1722 | -9685 | -11262 | 63341 |
| 1130.1 | 95378 | 30276 | 3717 | -10608 | 18829 | -53737 |
| 1234.6 | 110931 | 180157 | 39212 | -84050 | 65953 | -141368 |
| 1244.7 | 3635 | 6974 | 12015 | 9154 | -6609 | -5035 |
| 1277.9 | 10475 | 60617 | 7290 | -21022 | -8739 | 25198 |
| ε∞ | 2.909 | 2.860 | 2.931 | 0.034 | 0.017 | -0.043 |

Each line is a damped oscillator, which adds S/(ω₀² − ω² − iγω) to ε∞. A harmonic calculation gives no γ, so for drawing and tabulating the curves it is set to 3 cm⁻¹ plus 2% of ω₀, which is a setting and not a result. The peaks' heights rest on that, and their areas don't. With the complex index N = √ε, the reflectivity at normal incidence is |(N − 1)/(N + 1)|² and the absorption coefficient is 4πω Im N, with ω in cm⁻¹. Where a line is strong enough for its longitudinal frequency to lie well above it compared with the damping, the real part of the permittivity along its polarisation is negative over much of the range between the two, so light of that polarisation is strongly reflected there (a reststrahlen band), with a peak reflectivity that depends on the assumed damping. The permittivity has off-diagonal entries, which mix the polarisations, so these curves from its diagonal are approximate.

| cm⁻¹ | ε xx (real, imaginary) | ε yy (real, imaginary) | ε zz (real, imaginary) | Reflectivity along x, y, z (%) | Mean absorption (cm⁻¹) |
| --- | --- | --- | --- | --- | --- |
| 15 | 6.02, 0.00 | 7.30, 0.01 | 9.48, 0.01 | 17.7 21.1 26.0 | 0.265 |
| 30 | 6.04, 0.01 | 7.34, 0.02 | 9.55, 0.03 | 17.8 21.2 26.1 | 1.09 |
| 45 | 6.07, 0.01 | 7.43, 0.03 | 9.69, 0.04 | 17.8 21.4 26.4 | 2.56 |
| 60 | 6.11, 0.02 | 7.55, 0.04 | 9.89, 0.06 | 18.0 21.7 26.8 | 4.87 |
| 75 | 6.18, 0.02 | 7.72, 0.05 | 10.18, 0.08 | 18.2 22.2 27.3 | 8.37 |
| 90 | 6.27, 0.03 | 7.97, 0.07 | 10.59, 0.12 | 18.4 22.7 28.1 | 13.8 |
| 105 | 6.40, 0.04 | 8.31, 0.10 | 11.18, 0.17 | 18.8 23.5 29.1 | 22.6 |
| 120 | 6.62, 0.07 | 8.81, 0.15 | 12.11, 0.27 | 19.4 24.6 30.7 | 39.4 |
| 135 | 7.14, 0.21 | 9.62, 0.26 | 13.76, 0.53 | 20.7 26.3 33.1 | 86.6 |
| 150 | 6.66, 1.29 | 10.58, 0.74 | 17.87, 1.91 | 20.0 28.1 38.3 | 369 |
| 165 | 5.95, 0.80 | 13.16, 4.56 | 22.65, 21.06 | 17.8 34.0 51.0 | 1947 |
| 180 | 6.12, 0.74 | 16.89, 5.78 | 6.36, 7.07 | 18.2 38.7 30.2 | 1582 |
| 195 | 5.78, 0.52 | 9.29, 13.89 | 5.58, 8.05 | 17.1 42.1 32.1 | 2847 |
| 210 | 5.98, 0.33 | 6.70, 4.14 | 7.72, 2.01 | 17.7 24.3 23.1 | 1049 |
| 225 | 6.42, 0.16 | 12.59, 7.49 | 11.92, 3.98 | 18.8 35.9 31.9 | 1522 |
| 240 | 6.84, 0.23 | 2.78, 9.62 | 10.90, 8.08 | 20.0 37.1 35.1 | 3119 |
| 255 | 7.28, 0.20 | -0.30, 4.59 | 5.70, 2.69 | 21.1 31.3 19.7 | 2298 |
| 270 | 7.97, 0.31 | 1.21, 2.27 | 11.34, 2.50 | 22.8 13.0 30.1 | 1412 |
| 285 | 8.56, 1.05 | 4.02, 1.98 | 19.79, 5.52 | 24.3 14.1 41.2 | 1518 |
| 300 | 9.24, 1.15 | 3.25, 7.94 | 11.30, 49.41 | 25.7 32.7 64.6 | 7866 |
| 315 | 12.05, 4.01 | 1.10, 5.22 | -20.99, 24.65 | 32.1 27.7 75.0 | 9488 |
| 330 | 12.98, 5.97 | 1.36, 1.52 | -9.45, 5.19 | 34.9 7.6 75.7 | 6318 |
| 345 | 2.95, 12.47 | 0.96, 1.60 | -5.05, 1.80 | 42.2 9.4 77.9 | 7480 |
| 360 | -1.68, 3.13 | 2.68, 0.54 | -2.24, 0.92 | 40.4 6.3 70.2 | 4988 |
| 375 | 2.49, 1.18 | 3.72, 0.89 | -0.52, 1.28 | 7.4 10.8 28.9 | 2464 |
| 390 | 5.00, 1.47 | 5.18, 1.05 | 1.22, 1.23 | 15.8 15.8 5.9 | 1735 |
| 405 | 3.72, 1.87 | 5.76, 2.06 | -0.30, 1.38 | 13.1 18.7 23.5 | 3083 |
| 420 | 4.24, 2.86 | 2.89, 8.59 | 1.27, 0.54 | 17.1 34.6 1.6 | 4664 |
| 435 | 5.33, 1.01 | 3.80, 3.20 | 2.62, 0.85 | 16.2 17.5 6.8 | 2262 |
| 450 | 6.77, 1.51 | -0.35, 4.48 | 2.46, 1.86 | 20.5 31.2 10.1 | 4526 |
| 465 | 7.49, 3.16 | -0.65, 3.11 | 0.68, 2.05 | 24.1 30.0 14.0 | 5471 |
| 480 | 10.57, 3.68 | 0.42, 0.72 | 1.54, 0.51 | 29.8 7.3 2.1 | 2446 |
| 495 | 3.59, 17.68 | 1.51, 0.41 | 2.41, 0.43 | 48.7 1.7 5.0 | 6202 |
| 510 | 2.21, 5.08 | 2.24, 0.34 | 3.28, 0.78 | 24.9 4.2 9.0 | 3454 |
| 525 | 3.45, 9.74 | 2.76, 0.77 | 2.66, 1.62 | 36.7 7.1 9.5 | 5635 |
| 540 | -3.35, 5.15 | 2.53, 0.49 | 2.24, 0.64 | 50.3 5.6 4.8 | 5753 |
| 555 | -2.55, 2.44 | 2.79, 0.35 | 2.80, 0.37 | 52.8 6.5 6.6 | 4554 |
| 570 | -0.45, 1.30 | 3.24, 0.30 | 3.41, 0.41 | 27.1 8.3 9.0 | 2736 |
| 585 | -0.13, 1.34 | 3.66, 0.40 | 3.43, 1.15 | 20.1 10.0 10.3 | 3107 |
| 600 | 0.63, 0.45 | 4.06, 0.36 | 3.23, 0.41 | 2.9 11.5 8.3 | 1184 |
| 615 | 1.33, 0.28 | 4.84, 0.54 | 3.78, 0.28 | 0.9 14.2 10.3 | 816 |
| 630 | 1.85, 0.25 | 6.18, 1.26 | 4.32, 0.37 | 2.5 18.8 12.4 | 1144 |
| 645 | 2.30, 0.39 | 8.19, 5.70 | 4.98, 1.11 | 4.5 29.1 15.2 | 3569 |
| 660 | 2.19, 0.49 | -1.45, 5.81 | 3.66, 1.44 | 4.3 39.8 11.7 | 6809 |
| 675 | 2.44, 0.22 | -0.16, 2.21 | 3.99, 0.61 | 4.9 22.6 11.4 | 3710 |
| 690 | 2.74, 0.15 | 0.72, 0.75 | 4.56, 0.38 | 6.1 4.2 13.2 | 1549 |
| 705 | 3.00, 0.14 | 1.59, 0.39 | 5.17, 0.38 | 7.2 1.8 15.2 | 812 |
| 720 | 3.24, 0.14 | 2.15, 0.28 | 5.84, 0.46 | 8.2 3.7 17.3 | 686 |
| 735 | 3.49, 0.15 | 2.59, 0.25 | 6.68, 0.63 | 9.2 5.6 19.7 | 734 |
| 750 | 3.75, 0.17 | 3.02, 0.27 | 7.88, 0.98 | 10.2 7.3 22.8 | 932 |
| 765 | 4.04, 0.20 | 3.51, 0.39 | 9.82, 1.81 | 11.3 9.4 27.1 | 1410 |
| 780 | 4.38, 0.26 | 4.25, 0.80 | 13.40, 4.38 | 12.5 12.5 34.1 | 2758 |
| 795 | 4.82, 0.38 | 5.08, 2.89 | 17.63, 17.31 | 14.1 18.9 47.3 | 8611 |
| 810 | 5.36, 0.58 | 0.62, 3.22 | -10.68, 19.27 | 15.9 21.0 65.7 | 18055 |
| 825 | 6.31, 1.11 | 1.34, 0.90 | -7.14, 4.94 | 19.0 3.7 69.3 | 11766 |
| 840 | 7.09, 3.59 | 2.09, 0.63 | -3.34, 2.78 | 24.0 4.2 58.0 | 9954 |
| 855 | 4.20, 3.20 | 2.28, 0.44 | -2.36, 1.71 | 18.1 4.5 57.6 | 8973 |
| 870 | 6.40, 3.18 | 2.70, 0.32 | -0.85, 1.02 | 22.0 6.1 40.8 | 6384 |
| 885 | 5.35, 9.46 | 3.02, 0.44 | 0.03, 1.26 | 35.1 7.5 16.8 | 9529 |
| 900 | -1.43, 4.49 | 3.22, 0.38 | 0.29, 0.85 | 38.1 8.3 10.3 | 9081 |
| 915 | 0.66, 1.74 | 3.70, 0.50 | 1.16, 0.85 | 12.0 10.2 3.4 | 4896 |
| 930 | 2.14, 1.47 | 4.00, 1.05 | 1.24, 1.81 | 7.8 12.0 9.9 | 5566 |
| 945 | 3.35, 1.60 | 4.33, 1.16 | 0.72, 0.97 | 11.3 13.3 5.9 | 4730 |
| 960 | 4.89, 3.70 | 5.34, 2.80 | 1.41, 0.79 | 20.6 19.2 3.1 | 6829 |
| 975 | -0.13, 6.80 | 1.28, 5.27 | 1.28, 1.04 | 36.2 27.4 4.5 | 15234 |
| 990 | -1.10, 2.17 | 0.43, 1.66 | 1.56, 0.53 | 35.5 13.4 2.2 | 9687 |
| 1005 | 0.20, 0.93 | 1.40, 0.72 | 2.10, 0.44 | 12.5 2.7 3.8 | 4465 |
| 1020 | 1.07, 0.59 | 2.03, 0.49 | 2.66, 0.56 | 1.9 3.7 6.3 | 2643 |
| 1035 | 1.71, 0.49 | 2.50, 0.44 | 3.36, 0.86 | 2.5 5.4 9.5 | 2408 |
| 1050 | 2.31, 0.53 | 3.01, 0.56 | 4.43, 1.89 | 4.8 7.6 15.0 | 3396 |
| 1065 | 2.96, 0.79 | 3.42, 1.14 | 4.22, 5.79 | 7.9 10.3 26.2 | 7787 |
| 1080 | 3.65, 1.72 | 3.24, 1.67 | -1.68, 4.53 | 12.4 11.2 39.8 | 12177 |
| 1095 | 2.24, 3.14 | 2.17, 2.33 | -1.06, 1.55 | 16.4 12.2 38.4 | 12954 |
| 1110 | 2.07, 2.00 | 1.98, 1.18 | -0.14, 0.74 | 10.4 6.0 22.7 | 7925 |
| 1125 | 2.24, 3.32 | 2.35, 1.34 | 0.43, 0.52 | 17.2 7.6 6.0 | 8066 |
| 1140 | -0.09, 2.36 | 1.88, 0.97 | 0.72, 0.36 | 22.4 4.9 1.7 | 7922 |
| 1155 | 0.49, 0.94 | 2.30, 0.52 | 1.03, 0.25 | 7.9 4.8 0.4 | 4016 |
| 1170 | 1.16, 0.57 | 2.77, 0.45 | 1.30, 0.21 | 1.7 6.5 0.6 | 2387 |
| 1185 | 1.70, 0.50 | 3.27, 0.55 | 1.55, 0.22 | 2.5 8.6 1.4 | 2142 |
| 1200 | 2.24, 0.65 | 3.91, 0.89 | 1.81, 0.29 | 4.9 11.5 2.4 | 2734 |
| 1215 | 2.86, 1.25 | 4.76, 1.95 | 2.11, 0.53 | 8.7 16.0 4.1 | 4995 |
| 1230 | 2.46, 3.11 | 4.03, 5.05 | 2.05, 1.28 | 16.1 23.9 6.7 | 12352 |
| 1245 | 0.03, 2.30 | 0.05, 3.86 | 1.08, 1.16 | 20.9 27.0 5.7 | 15382 |
| 1260 | 0.32, 0.97 | 0.53, 1.98 | 1.09, 0.55 | 10.5 14.6 1.6 | 9072 |
| 1275 | 0.69, 0.69 | 0.71, 2.22 | 1.26, 0.42 | 4.0 14.9 1.1 | 7814 |
| 1290 | 0.81, 0.42 | 0.01, 1.32 | 1.30, 0.25 | 1.5 17.4 0.7 | 6169 |
| 1305 | 1.06, 0.23 | 0.44, 0.59 | 1.44, 0.14 | 0.3 6.2 0.9 | 3036 |
| 1320 | 1.25, 0.16 | 0.83, 0.33 | 1.56, 0.09 | 0.4 1.0 1.3 | 1590 |
| 1335 | 1.40, 0.12 | 1.10, 0.22 | 1.66, 0.07 | 0.8 0.3 1.6 | 1012 |
| 1350 | 1.51, 0.09 | 1.29, 0.16 | 1.73, 0.06 | 1.1 0.5 1.9 | 725 |
| 1365 | 1.61, 0.07 | 1.44, 0.12 | 1.80, 0.05 | 1.4 0.9 2.1 | 557 |
| 1380 | 1.69, 0.06 | 1.56, 0.10 | 1.85, 0.04 | 1.7 1.3 2.3 | 448 |
| 1395 | 1.76, 0.05 | 1.66, 0.08 | 1.90, 0.04 | 2.0 1.6 2.5 | 372 |
| 1410 | 1.82, 0.05 | 1.74, 0.07 | 1.95, 0.03 | 2.2 1.9 2.7 | 317 |
| 1425 | 1.88, 0.04 | 1.81, 0.06 | 1.99, 0.03 | 2.4 2.2 2.9 | 275 |
| 1440 | 1.92, 0.04 | 1.87, 0.05 | 2.02, 0.03 | 2.6 2.4 3.0 | 242 |
| 1455 | 1.97, 0.03 | 1.93, 0.04 | 2.06, 0.02 | 2.8 2.6 3.2 | 215 |
| 1470 | 2.01, 0.03 | 1.97, 0.04 | 2.09, 0.02 | 3.0 2.8 3.3 | 194 |
| 1485 | 2.04, 0.03 | 2.02, 0.03 | 2.12, 0.02 | 3.1 3.0 3.4 | 176 |
| 1500 | 2.08, 0.03 | 2.06, 0.03 | 2.14, 0.02 | 3.3 3.2 3.6 | 160 |
| 1515 | 2.11, 0.02 | 2.09, 0.03 | 2.17, 0.02 | 3.4 3.3 3.7 | 147 |

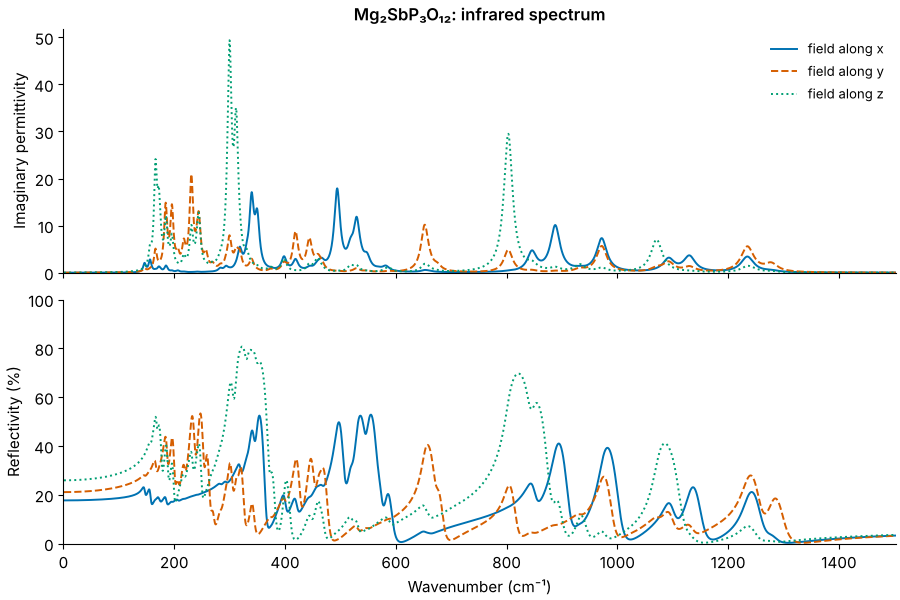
The imaginary permittivity (top) and the reflectivity at normal incidence (bottom) of polymorph F1 of Mg2SbP3O12, for light polarised along each Cartesian axis. Each line has an assumed width of 3 cm⁻¹ plus 2% of its frequency.

Without damping, the widest bands of negative permittivity are 972–1005 cm⁻¹ along x; 1278–1301 cm⁻¹ along y; 1071–1115 cm⁻¹ along z.

## Error bars

The whole strength is 12816 ± 9 km/mol per formula unit. Worked out again, it changes by 8.3 with the Born charges raised by the program's estimate of their error. With the field's response in HSE06 instead it is 12997 km/mol per formula unit, which the error bar leaves out.

The error bars are numerical, and rounded up. They leave out the functional's own error, which is usually the larger, and all effects of temperature.

## Limits

Widths are assumed. Overtones, combinations, free carriers and the shifts that a powder's grains cause are left out.
